# Molecular dynamics: survival, melting and thermal motion: LuTiFeIrPt, polymorph F3 (part 1 of 2)

LuTiFeIrPt is treated as an alloy, with no charges.

Classical molecular dynamics in a learned interatomic potential, by velocity Verlet with stochastic rescaling of the velocities and of the cell, which sample the constant-temperature, constant-pressure ensemble. It asks whether the structure survives heat, where it melts, and how its atoms move. The nuclei are classical, which overstates the heat capacity and the expansion of light or stiffly bound atoms near room temperature, and understates their motion. The potential has no explicit electrons or spins. The runs last tens of picoseconds in small boxes, so surviving them shows that nothing happens quickly, and says nothing of slow decomposition.

Polymorph F3 has several orderings. Only S230 was run, and it stands for orderings that have 100% of the weight at 300 K. No run is long enough for the orderings to come to equilibrium, so each keeps the one that it began with unless atoms are seen to move.

## The box

Relaxed again in the learned potential, the cell has 40 atoms, with a = 6.579, b = 8.530 and c = 11.988 Å, α = 100.2°, β = 98.0° and γ = 90.0°. Its volume is 16.387 Å³ per atom, 0.4% more than in r²SCAN+rVV10. This is the smallest cell with its shortest edges, and all directions below refer to it.

| Atom | Element | x | y | z |
| --- | --- | --- | --- | --- |
| 1 | Ti | 0.7931 | 0.0472 | 0.1668 |
| 2 | Ti | 0.8495 | 0.8538 | 0.3961 |
| 3 | Ti | 0.7919 | 0.5411 | 0.1617 |
| 4 | Ti | 0.7104 | 0.9605 | 0.8295 |
| 5 | Ti | 0.2947 | 0.0421 | 0.1720 |
| 6 | Ti | 0.2091 | 0.4603 | 0.8294 |
| 7 | Ti | 0.2952 | 0.5511 | 0.1748 |
| 8 | Ti | 0.2064 | 0.9603 | 0.8279 |
| 9 | Fe | 0.7505 | 0.7577 | 0.9967 |
| 10 | Fe | 0.0031 | 0.0033 | 0.0017 |
| 11 | Fe | 0.7513 | 0.2477 | 0.9990 |
| 12 | Fe | 0.0221 | 0.5049 | 0.0050 |
| 13 | Fe | 0.2521 | 0.7548 | 0.0051 |
| 14 | Fe | 0.5001 | 0.0031 | 0.0015 |
| 15 | Fe | 0.2515 | 0.2537 | 0.0032 |
| 16 | Fe | 0.4829 | 0.5052 | 0.0055 |
| 17 | Lu | 0.7070 | 0.4601 | 0.8273 |
| 18 | Lu | 0.6509 | 0.6485 | 0.5941 |
| 19 | Lu | 0.8530 | 0.3515 | 0.3984 |
| 20 | Lu | 0.6500 | 0.1548 | 0.5942 |
| 21 | Lu | 0.3539 | 0.8515 | 0.4004 |
| 22 | Lu | 0.1475 | 0.6593 | 0.5935 |
| 23 | Lu | 0.3493 | 0.3536 | 0.3943 |
| 24 | Lu | 0.1484 | 0.1437 | 0.5937 |
| 25 | Ir | 0.0328 | 0.7966 | 0.1717 |
| 26 | Ir | 0.4448 | 0.7179 | 0.8302 |
| 27 | Ir | 0.0466 | 0.2959 | 0.1730 |
| 28 | Ir | 0.4469 | 0.2033 | 0.8302 |
| 29 | Ir | 0.5563 | 0.7968 | 0.1723 |
| 30 | Ir | 0.9712 | 0.7181 | 0.8287 |
| 31 | Ir | 0.5427 | 0.2957 | 0.1726 |
| 32 | Ir | 0.9693 | 0.2024 | 0.8288 |
| 33 | Pt | 0.3981 | 0.4145 | 0.6443 |
| 34 | Pt | 0.0772 | 0.0805 | 0.3454 |
| 35 | Pt | 0.4208 | 0.9160 | 0.6528 |
| 36 | Pt | 0.0707 | 0.5986 | 0.3448 |
| 37 | Pt | 0.9266 | 0.4145 | 0.6467 |
| 38 | Pt | 0.5992 | 0.0824 | 0.3458 |
| 39 | Pt | 0.9053 | 0.9148 | 0.6460 |
| 40 | Pt | 0.6054 | 0.5970 | 0.3452 |

It was repeated 2×2×2 times, which gives 320 atoms and a box 13.0 Å wide at its narrowest. The time step was 3 fs, set by the lightest atom.

## Heating until it flows

Three independent runs began at 100 K and were heated at 20 K/ps at zero pressure, with the cell free to change size and shape. The first run's table has every element. Each row is a mean over 2 ps. An element's order is the projection of its 20 strongest Bragg amplitudes on those of the crystal at rest, Re Σ F(hkl) F₀(hkl)* / Σ |F₀(hkl)|². Vibration lowers it gently, and melting takes it to 0. Its move is the mean squared shift, in Å², of its atoms' mean positions since two rows before. The order counts as lost from where its mean over the atoms stays under 0.25, which sliding layers or turning groups can bring about too. The box flows from where every element's move stays over 1.5 Å².

| T (K) | Enthalpy (meV/atom) | V (Å³/atom) | Ti order | Fe order | Lu order | Ir order | Pt order | Mean order | Ti move | Fe move | Lu move | Ir move | Pt move |
| --- | --- | --- | --- | --- | --- | --- | --- | --- | --- | --- | --- | --- | --- |
| 120 | 0.0 | 16.441 | 0.99 | 0.99 | 1.00 | 0.99 | 0.99 | 0.99 | 0.00 | 0.00 | 0.00 | 0.00 | 0.00 |
| 160 | 11.2 | 16.471 | 0.99 | 0.99 | 0.99 | 0.99 | 0.99 | 0.99 | 0.00 | 0.00 | 0.00 | 0.00 | 0.00 |
| 199 | 23.5 | 16.479 | 0.99 | 0.99 | 0.99 | 0.99 | 0.99 | 0.99 | 0.00 | 0.00 | 0.00 | 0.00 | 0.00 |
| 239 | 31.5 | 16.489 | 0.99 | 0.99 | 0.99 | 0.99 | 0.99 | 0.99 | 0.00 | 0.00 | 0.00 | 0.00 | 0.00 |
| 279 | 41.2 | 16.506 | 0.99 | 0.98 | 0.99 | 0.99 | 0.99 | 0.99 | 0.00 | 0.00 | 0.00 | 0.00 | 0.00 |
| 319 | 50.0 | 16.532 | 0.98 | 0.98 | 0.99 | 0.98 | 0.99 | 0.99 | 0.00 | 0.00 | 0.00 | 0.00 | 0.00 |
| 358 | 60.8 | 16.556 | 0.98 | 0.98 | 0.99 | 0.98 | 0.98 | 0.98 | 0.00 | 0.00 | 0.00 | 0.00 | 0.00 |
| 398 | 75.3 | 16.604 | 0.98 | 0.98 | 0.98 | 0.98 | 0.98 | 0.98 | 0.00 | 0.00 | 0.00 | 0.00 | 0.00 |
| 438 | 86.4 | 16.610 | 0.97 | 0.97 | 0.98 | 0.98 | 0.98 | 0.98 | 0.00 | 0.00 | 0.00 | 0.00 | 0.00 |
| 478 | 96.0 | 16.638 | 0.97 | 0.97 | 0.98 | 0.97 | 0.98 | 0.98 | 0.00 | 0.00 | 0.00 | 0.00 | 0.00 |
| 518 | 106.2 | 16.660 | 0.98 | 0.97 | 0.98 | 0.97 | 0.97 | 0.97 | 0.00 | 0.00 | 0.00 | 0.00 | 0.00 |
| 557 | 115.5 | 16.704 | 0.97 | 0.96 | 0.98 | 0.97 | 0.97 | 0.97 | 0.00 | 0.00 | 0.00 | 0.00 | 0.00 |
| 597 | 129.3 | 16.700 | 0.97 | 0.96 | 0.97 | 0.97 | 0.97 | 0.97 | 0.00 | 0.00 | 0.00 | 0.00 | 0.00 |
| 637 | 144.7 | 16.722 | 0.96 | 0.96 | 0.97 | 0.97 | 0.97 | 0.97 | 0.00 | 0.00 | 0.00 | 0.00 | 0.00 |
| 677 | 151.3 | 16.782 | 0.96 | 0.96 | 0.97 | 0.96 | 0.97 | 0.96 | 0.00 | 0.00 | 0.00 | 0.00 | 0.00 |
| 716 | 155.7 | 16.756 | 0.96 | 0.95 | 0.97 | 0.96 | 0.97 | 0.96 | 0.00 | 0.00 | 0.00 | 0.00 | 0.00 |
| 756 | 165.3 | 16.777 | 0.95 | 0.95 | 0.97 | 0.96 | 0.96 | 0.96 | 0.00 | 0.00 | 0.00 | 0.00 | 0.00 |
| 796 | 181.1 | 16.810 | 0.95 | 0.95 | 0.96 | 0.95 | 0.96 | 0.95 | 0.00 | 0.00 | 0.00 | 0.00 | 0.00 |
| 836 | 193.9 | 16.884 | 0.95 | 0.94 | 0.95 | 0.95 | 0.95 | 0.95 | 0.00 | 0.00 | 0.00 | 0.00 | 0.00 |
| 876 | 218.3 | 16.960 | 0.94 | 0.94 | 0.95 | 0.95 | 0.95 | 0.95 | 0.00 | 0.00 | 0.00 | 0.00 | 0.00 |
| 915 | 215.6 | 16.863 | 0.94 | 0.94 | 0.96 | 0.95 | 0.95 | 0.95 | 0.00 | 0.00 | 0.00 | 0.00 | 0.00 |
| 955 | 229.9 | 16.918 | 0.94 | 0.94 | 0.96 | 0.95 | 0.95 | 0.95 | 0.00 | 0.00 | 0.00 | 0.00 | 0.00 |
| 995 | 238.6 | 16.968 | 0.94 | 0.93 | 0.96 | 0.95 | 0.95 | 0.95 | 0.00 | 0.00 | 0.00 | 0.00 | 0.00 |
| 1035 | 255.8 | 17.000 | 0.94 | 0.93 | 0.95 | 0.94 | 0.95 | 0.94 | 0.00 | 0.00 | 0.00 | 0.00 | 0.00 |
| 1074 | 266.9 | 16.979 | 0.93 | 0.92 | 0.95 | 0.94 | 0.94 | 0.94 | 0.00 | 0.00 | 0.00 | 0.00 | 0.00 |
| 1114 | 260.2 | 16.992 | 0.93 | 0.92 | 0.95 | 0.94 | 0.94 | 0.93 | 0.00 | 0.00 | 0.00 | 0.00 | 0.00 |
| 1154 | 283.9 | 17.025 | 0.93 | 0.91 | 0.94 | 0.93 | 0.93 | 0.93 | 0.00 | 0.00 | 0.00 | 0.00 | 0.00 |
| 1194 | 296.4 | 17.018 | 0.93 | 0.92 | 0.94 | 0.93 | 0.92 | 0.93 | 0.00 | 0.00 | 0.00 | 0.00 | 0.00 |
| 1234 | 307.1 | 17.108 | 0.92 | 0.90 | 0.94 | 0.92 | 0.93 | 0.92 | 0.00 | 0.00 | 0.00 | 0.00 | 0.00 |
| 1273 | 319.2 | 17.082 | 0.92 | 0.91 | 0.94 | 0.92 | 0.92 | 0.92 | 0.00 | 0.00 | 0.00 | 0.00 | 0.00 |
| 1313 | 329.4 | 17.133 | 0.91 | 0.90 | 0.94 | 0.91 | 0.92 | 0.92 | 0.00 | 0.00 | 0.00 | 0.00 | 0.00 |
| 1353 | 343.4 | 17.160 | 0.92 | 0.90 | 0.94 | 0.91 | 0.92 | 0.92 | 0.00 | 0.00 | 0.00 | 0.01 | 0.00 |
| 1393 | 374.5 | 17.263 | 0.91 | 0.89 | 0.93 | 0.91 | 0.91 | 0.91 | 0.00 | 0.00 | 0.00 | 0.01 | 0.00 |
| 1433 | 381.5 | 17.299 | 0.90 | 0.89 | 0.92 | 0.91 | 0.91 | 0.91 | 0.00 | 0.00 | 0.00 | 0.01 | 0.00 |
| 1472 | 373.1 | 17.300 | 0.90 | 0.89 | 0.92 | 0.91 | 0.91 | 0.91 | 0.00 | 0.00 | 0.00 | 0.01 | 0.00 |
| 1512 | 389.9 | 17.247 | 0.90 | 0.88 | 0.92 | 0.90 | 0.91 | 0.90 | 0.00 | 0.00 | 0.00 | 0.01 | 0.00 |
| 1552 | 402.1 | 17.279 | 0.89 | 0.87 | 0.92 | 0.89 | 0.90 | 0.90 | 0.00 | 0.01 | 0.00 | 0.01 | 0.00 |
| 1592 | 411.2 | 17.373 | 0.90 | 0.87 | 0.90 | 0.89 | 0.90 | 0.89 | 0.00 | 0.00 | 0.00 | 0.01 | 0.01 |
| 1631 | 428.1 | 17.353 | 0.89 | 0.87 | 0.91 | 0.89 | 0.89 | 0.89 | 0.01 | 0.01 | 0.00 | 0.01 | 0.01 |
| 1671 | 437.3 | 17.399 | 0.88 | 0.86 | 0.91 | 0.88 | 0.89 | 0.88 | 0.01 | 0.01 | 0.00 | 0.01 | 0.01 |
| 1711 | 442.8 | 17.388 | 0.88 | 0.86 | 0.90 | 0.88 | 0.89 | 0.88 | 0.01 | 0.01 | 0.01 | 0.01 | 0.01 |
| 1751 | 456.3 | 17.358 | 0.88 | 0.86 | 0.89 | 0.88 | 0.88 | 0.88 | 0.01 | 0.01 | 0.01 | 0.01 | 0.01 |
| 1791 | 470.5 | 17.486 | 0.87 | 0.85 | 0.90 | 0.88 | 0.88 | 0.88 | 0.01 | 0.01 | 0.01 | 0.01 | 0.01 |
| 1830 | 508.1 | 17.521 | 0.85 | 0.82 | 0.88 | 0.86 | 0.86 | 0.85 | 0.01 | 0.01 | 0.01 | 0.01 | 0.01 |
| 1870 | 503.3 | 17.597 | 0.85 | 0.83 | 0.89 | 0.85 | 0.87 | 0.86 | 0.01 | 0.01 | 0.01 | 0.01 | 0.01 |
| 1910 | 528.8 | 17.666 | 0.84 | 0.80 | 0.88 | 0.84 | 0.85 | 0.84 | 0.01 | 0.01 | 0.01 | 0.01 | 0.01 |
| 1950 | 526.5 | 17.638 | 0.83 | 0.82 | 0.87 | 0.83 | 0.84 | 0.84 | 0.01 | 0.01 | 0.01 | 0.02 | 0.01 |
| 1989 | 546.2 | 17.647 | 0.83 | 0.80 | 0.87 | 0.82 | 0.84 | 0.83 | 0.01 | 0.02 | 0.01 | 0.02 | 0.02 |
| 2029 | 557.5 | 17.695 | 0.84 | 0.81 | 0.88 | 0.83 | 0.85 | 0.84 | 0.02 | 0.02 | 0.01 | 0.02 | 0.01 |
| 2069 | 566.0 | 17.639 | 0.83 | 0.79 | 0.86 | 0.82 | 0.81 | 0.82 | 0.02 | 0.03 | 0.02 | 0.03 | 0.03 |
| 2109 | 581.7 | 17.724 | 0.81 | 0.77 | 0.86 | 0.81 | 0.82 | 0.81 | 0.02 | 0.03 | 0.01 | 0.03 | 0.02 |
| 2149 | 592.2 | 17.790 | 0.81 | 0.78 | 0.84 | 0.80 | 0.82 | 0.81 | 0.03 | 0.04 | 0.02 | 0.04 | 0.03 |
| 2188 | 579.6 | 17.703 | 0.82 | 0.79 | 0.87 | 0.82 | 0.83 | 0.82 | 0.02 | 0.03 | 0.02 | 0.02 | 0.02 |
| 2228 | 615.6 | 17.867 | 0.82 | 0.76 | 0.85 | 0.81 | 0.82 | 0.81 | 0.02 | 0.04 | 0.02 | 0.03 | 0.02 |
| 2268 | 628.7 | 17.891 | 0.81 | 0.77 | 0.85 | 0.79 | 0.82 | 0.81 | 0.02 | 0.02 | 0.01 | 0.02 | 0.02 |
| 2308 | 641.6 | 17.934 | 0.80 | 0.76 | 0.84 | 0.79 | 0.79 | 0.80 | 0.03 | 0.03 | 0.02 | 0.03 | 0.03 |
| 2347 | 678.9 | 17.891 | 0.77 | 0.71 | 0.82 | 0.76 | 0.75 | 0.76 | 0.03 | 0.04 | 0.02 | 0.04 | 0.04 |
| 2387 | 671.8 | 17.942 | 0.78 | 0.73 | 0.84 | 0.78 | 0.79 | 0.78 | 0.04 | 0.05 | 0.03 | 0.05 | 0.05 |
| 2427 | 710.1 | 18.157 | 0.74 | 0.68 | 0.81 | 0.73 | 0.75 | 0.74 | 0.09 | 0.18 | 0.07 | 0.13 | 0.06 |
| 2467 | 751.2 | 18.169 | 0.55 | 0.43 | 0.64 | 0.53 | 0.54 | 0.54 | 0.87 | 1.22 | 0.40 | 0.61 | 0.49 |
| 2507 | 848.5 | 18.654 | 0.27 | 0.21 | 0.39 | 0.27 | 0.30 | 0.29 | 2.14 | 3.72 | 1.16 | 2.00 | 1.39 |
| 2546 | 926.5 | 18.812 | 0.10 | 0.11 | 0.16 | 0.10 | 0.13 | 0.12 | 4.18 | 6.63 | 3.15 | 4.74 | 3.16 |
| 2586 | 956.1 | 18.800 | 0.00 | 0.02 | 0.03 | 0.02 | 0.03 | 0.02 | 5.73 | 9.65 | 4.61 | 7.34 | 4.27 |
| 2626 | 986.7 | 19.012 | -0.02 | 0.01 | 0.00 | -0.02 | 0.01 | 0.00 | 6.25 | 11.22 | 5.09 | 7.87 | 6.21 |
| 2666 | 992.3 | 18.894 | 0.03 | 0.02 | 0.05 | 0.01 | 0.05 | 0.03 | 7.40 | 13.35 | 8.68 | 9.13 | 8.89 |
| 2705 | 1004.3 | 19.040 | 0.02 | 0.01 | 0.04 | 0.00 | 0.03 | 0.02 | 9.70 | 13.39 | 8.44 | 8.35 | 9.83 |

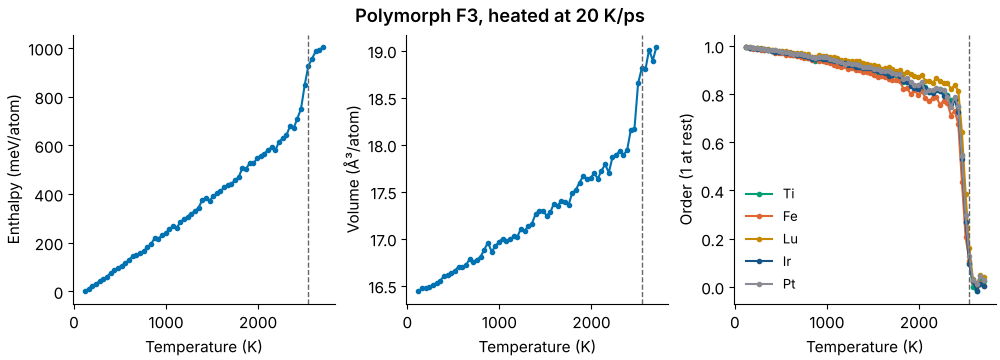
The enthalpy (from the first point), volume and each element's order as polymorph F3 is heated at 20 K/ps in the learned potential. The dashed line, at 2546 K, is where the order's mean over the atoms falls under 0.25 for good.

Heated at 20 K/ps, the crystal lost its order at about 2546 K and flowed from there. A perfect crystal with no surface superheats at this rate, so it would melt below where it flowed.



## The crystal beside its own melt

A second copy of the box was melted, and cooled to 1790 K. That melt and the crystal were each followed there for 8 ps at zero pressure. The enthalpy is from the crystal at rest. Errors are from five blocks, and are doubled, since blocks so short are correlated.

|  | Enthalpy (meV/atom) | V (Å³/atom) |
| --- | --- | --- |
| Crystal | 521.8 ± 13.1 | 17.533 ± 0.060 |
| Melt | 703.7 ± 6.1 | 18.060 ± 0.053 |

So the heat of melting at that temperature is 703.7 − 521.8 = 182 ± 14 meV per atom, and the volume changes by 18.060/17.533 − 1 = 3%. A melt that is thick at that temperature may not have had time to settle, which those errors leave out.

A surface takes away the barrier to melting, so such a melt was stacked on a slab of the crystal 47.0 Å thick, cut across the c axis where that leaves the least dipole. That gave 960 atoms, 72.5 Å long, with two interfaces of 238 Å². Copies settled for 4 ps at each temperature and then ran for 40 ps at zero pressure. Melting takes up heat and freezing gives it out, so the enthalpy shows which side grows. The table has it in meV per atom, from the mean of each run's first three values.

| Time (ps) | 1430 K | 1600 K | 1780 K | 1960 K | 2140 K | 2320 K |
| --- | --- | --- | --- | --- | --- | --- |
| 1 | 1.1 | -1.3 | -0.5 | 2.4 | -10.3 | -14.8 |
| 3 | -1.3 | -5.4 | 2.0 | -6.6 | -0.1 | 1.4 |
| 5 | 0.2 | 6.7 | -1.6 | 4.2 | 10.4 | 13.5 |
| 7 | -11.4 | -5.6 | -9.4 | 13.8 | 1.4 | 9.9 |
| 9 | -7.9 | -10.1 | -19.6 | 11.7 | 30.4 | 25.1 |
| 11 | -16.1 | -2.3 | -4.3 | 15.8 | 46.3 | 25.0 |
| 13 | -10.9 | -4.9 | 0.9 | 22.7 | 52.8 | 36.2 |
| 15 | -7.0 | -4.9 | -1.6 | 19.3 | 36.8 | 34.8 |
| 17 | -17.0 | -5.9 | -1.6 | 25.3 | 39.2 | 32.7 |
| 19 | -9.1 | -15.9 | -1.2 | 27.8 | 40.7 | 28.4 |
| 21 | -11.9 | 1.1 | -4.6 | 20.6 | 46.7 | 40.2 |
| 23 | -13.4 | -5.3 | -2.6 | 17.5 | 60.4 | 42.8 |
| 25 | -7.2 | -14.2 | 16.8 | 25.8 | 50.5 | 51.9 |
| 27 | -20.6 | -9.0 | 5.5 | 24.6 | 60.7 | 31.4 |
| 29 | -6.9 | -6.2 | -2.7 | 23.3 | 59.7 | 26.8 |
| 31 | -10.9 | 0.0 | 1.0 | 16.8 | 75.5 | 28.3 |
| 33 | -11.4 | -8.8 | 5.6 | 27.3 | 90.3 | 39.4 |
| 35 | -14.4 | -7.2 | -4.5 | 25.7 | 94.4 | 33.4 |
| 37 | -21.7 | -9.9 | -2.6 | 35.1 | 87.6 | 39.4 |
| 39 | -10.8 | 7.1 | 5.2 | 26.7 | 89.0 | 44.2 |

The mean of the last three values, over the heat of melting of 182 meV per atom, is the run's rise, which is about the share of the box that melted between those times. It misses what melted sooner, so it can be small in a hot run whose slab has gone. Its error is from the scatter between successive values, taken 1.6 times since they are correlated. The table also gives the share of each element's atoms in the slab that ended within 1.5 Å of where they began, and the share of the melt's atoms within 0.7 Å of the crystal's lattice, carried on beyond its faces, at the start and at the end. A run melts if its rise is over 6% and over twice its error. If instead no element kept 30% of its places, its slab counts as gone, by melting while it settled, provided that a colder run melted. Otherwise it has only left its places, as sliding would do too. It grows if half the melt ends on the lattice, or if the enthalpy fell by 6% and the share on the lattice rose by 10 points, since a cold melt also gives out heat by relaxing.

| T (K) | Rise (%) | Ti kept (%) | Fe kept (%) | Lu kept (%) | Ir kept (%) | Pt kept (%) | Melt on the lattice (%) | Verdict |
| --- | --- | --- | --- | --- | --- | --- | --- | --- |
| 1430 | -9 ± 4 | 100 | 97 | 100 | 100 | 99 | 2 to 2 | steady |
| 1600 | -2 ± 4 | 100 | 100 | 100 | 100 | 98 | 2 to 2 | steady |
| 1780 | 0 ± 4 | 99 | 99 | 99 | 99 | 98 | 1 to 1 | steady |
| 1960 | 16 ± 3 | 77 | 53 | 77 | 76 | 78 | 1 to 1 | melts |
| 2140 | 50 ± 5 | 22 | 5 | 15 | 15 | 11 | 2 to 2 | melts |
| 2320 | 21 ± 5 | 2 | 1 | 2 | 3 | 2 | 1 to 1 | melts |

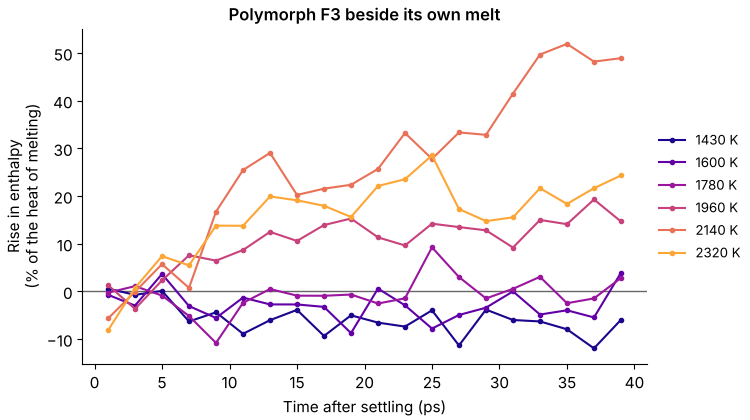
The enthalpy of a box of polymorph F3 and its melt against time, at 6 temperatures, from each run's start and as a share of the heat of melting. A rising line is melting, and a falling one is growth or a relaxing melt. A level line is a slab that neither melts nor grows, or one that has already gone.

Beside its own melt it melted from 1960 K, and at 1780 K did not clearly melt in 40 ps. It was never seen to grow, so the melting point may be well below 1960 K, and below runs in which the slab stood. A complex crystal grows far more slowly than it melts, and a slab this thin can melt a little below the bulk. This is melting to a liquid of the same composition, and a real sample may first split into other compounds, which takes longer than any of these runs.

## Runs at fixed temperatures

Independent runs began from the crystal at rest. Each settled for 10 ps and was measured for 20 ps at zero pressure, and then ran for 20 ps in its mean cell with a weak thermostat, so that the vibrations are undisturbed. The temperatures were chosen from the runs above. The enthalpy is measured from the crystal at rest, and errors are from five blocks.

| T set (K) | T found (K) | Enthalpy (meV/atom) | V (Å³/atom) | a (Å) | b (Å) | c (Å) | α (°) | β (°) | γ (°) |
| --- | --- | --- | --- | --- | --- | --- | --- | --- | --- |
| 300 | 294 | 77.3 ± 0.4 | 16.549 ± 0.002 | 6.667 ± 0.009 | 8.498 ± 0.010 | 11.996 ± 0.004 | 100.21 ± 0.02 | 98.09 ± 0.08 | 90.02 ± 0.03 |
| 675 | 677 | 181.7 ± 1.2 | 16.779 ± 0.008 | 6.800 ± 0.009 | 8.435 ± 0.005 | 12.014 ± 0.003 | 100.02 ± 0.04 | 98.29 ± 0.01 | 90.08 ± 0.05 |
| 1050 | 1045 | 284.5 ± 2.3 | 16.993 ± 0.013 | 6.849 ± 0.014 | 8.462 ± 0.016 | 12.043 ± 0.015 | 100.11 ± 0.06 | 98.25 ± 0.06 | 90.03 ± 0.07 |
| 1425 | 1427 | 395.8 ± 4.3 | 17.235 ± 0.015 | 6.947 ± 0.025 | 8.425 ± 0.026 | 12.095 ± 0.013 | 99.95 ± 0.12 | 98.40 ± 0.08 | 90.03 ± 0.05 |
| 1800 | 1814 | 515.3 ± 5.2 | 17.523 ± 0.019 | 7.009 ± 0.020 | 8.495 ± 0.017 | 12.088 ± 0.012 | 100.06 ± 0.05 | 98.25 ± 0.15 | 90.08 ± 0.11 |

A run that is still changing shows a drift. These are successive tenths of each measured stretch, as the enthalpy in meV per atom and V in Å³ per atom.

| Tenth | 300 K | 675 K | 1050 K | 1425 K | 1800 K |
| --- | --- | --- | --- | --- | --- |
| 1 | 76.6, 16.546 | 182.8, 16.758 | 272.7, 16.955 | 393.7, 17.258 | 495.6, 17.481 |
| 2 | 78.6, 16.552 | 183.7, 16.812 | 278.6, 16.961 | 406.1, 17.276 | 503.1, 17.502 |
| 3 | 78.8, 16.538 | 183.7, 16.775 | 291.4, 17.007 | 382.8, 17.222 | 520.4, 17.517 |
| 4 | 78.0, 16.549 | 180.5, 16.788 | 284.8, 16.954 | 380.9, 17.219 | 498.6, 17.439 |
| 5 | 78.0, 16.538 | 180.6, 16.780 | 286.6, 16.976 | 411.5, 17.224 | 533.9, 17.601 |
| 6 | 76.3, 16.566 | 184.2, 16.801 | 284.5, 17.021 | 404.7, 17.283 | 523.2, 17.566 |
| 7 | 76.7, 16.562 | 189.6, 16.786 | 276.3, 16.997 | 403.9, 17.206 | 520.1, 17.542 |
| 8 | 77.9, 16.533 | 177.9, 16.800 | 296.1, 17.077 | 388.1, 17.158 | 528.0, 17.501 |
| 9 | 75.0, 16.543 | 178.2, 16.758 | 288.2, 17.005 | 392.3, 17.217 | 524.2, 17.591 |
| 10 | 76.7, 16.561 | 175.9, 16.736 | 285.7, 16.976 | 394.1, 17.285 | 506.2, 17.494 |

Straight lines were put through the runs at 300, 675, 1050, 1425 and 1800 K. They take the two coldest runs, and further ones for as long as the framework stands, no element diffuses and the relaxed frame stays within 3 meV per atom of the coldest's (below). A line's slope is Σ (T − T̄) y / Σ (T − T̄)², where T is the temperature found and Σ (T − T̄)² = 1436505 K². With y = ln V, the volume's expansion is 53.552/1436505 = 37 ± 1 × 10⁻⁶/K. The same for a, b and c gives 32 ± 3, -1 ± 4 and 6 ± 1 × 10⁻⁶/K. With y the enthalpy in meV, the heat capacity is 413280/1436505 = 0.2877 meV/K per atom, or 3.34 ± 0.05 k. The errors are from the blocks' errors, or from the points' scatter about the line where that is larger. These are means over that range with classical nuclei, and a classical harmonic crystal has exactly 3 k.

## Whether it survives

The last frame of each run was relaxed at 0 K, cell and all. A crystal that only vibrated returns to its starting energy, one that gathered defects ends above it, and an end below it is a lower structure or distortion that this box can hold. The framework counts as standing if the order's mean over the atoms is over 0.2 and some element's is over 0.3.

| T (K) | Ti order | Fe order | Lu order | Ir order | Pt order | Mean order | Relaxed energy (meV/atom) | Relaxed V (Å³/atom) | Atoms off their sites |
| --- | --- | --- | --- | --- | --- | --- | --- | --- | --- |
| 300 | 0.98 | 0.98 | 0.99 | 0.98 | 0.99 | 0.98 | 0.0 | 16.387 | 0 |
| 675 | 0.96 | 0.95 | 0.97 | 0.96 | 0.96 | 0.96 | 0.0 | 16.387 | 0 |
| 1050 | 0.94 | 0.93 | 0.95 | 0.94 | 0.95 | 0.94 | 0.0 | 16.387 | 0 |
| 1425 | 0.91 | 0.89 | 0.93 | 0.91 | 0.92 | 0.91 | 0.0 | 16.388 | 0 |
| 1800 | 0.87 | 0.84 | 0.89 | 0.87 | 0.87 | 0.87 | 0.0 | 16.388 | 0 |

The framework stood for 50 ps at 300, 675, 1050, 1425 and 1800 K. Relaxed at 0 K, the last frame from 300, 675, 1050, 1425 and 1800 K returned to the starting structure. No element's own diffusion was resolved while the framework stood.

## Thermal motion

The atoms' paths were followed over the last 40 ps of each run.

The mean squared displacement of Ti, in Å²:

| Time (ps) | 300 K | 675 K | 1050 K | 1425 K | 1800 K |
| --- | --- | --- | --- | --- | --- |
| 0.05 | 0.028 | 0.064 | 0.100 | 0.139 | 0.180 |
| 0.10 | 0.035 | 0.092 | 0.150 | 0.224 | 0.307 |
| 0.15 | 0.026 | 0.071 | 0.119 | 0.186 | 0.267 |
| 0.26 | 0.038 | 0.104 | 0.168 | 0.259 | 0.356 |
| 0.46 | 0.035 | 0.099 | 0.154 | 0.249 | 0.346 |
| 0.77 | 0.031 | 0.095 | 0.142 | 0.235 | 0.326 |
| 1.33 | 0.031 | 0.087 | 0.143 | 0.223 | 0.314 |
| 2.29 | 0.034 | 0.099 | 0.148 | 0.234 | 0.318 |
| 3.98 | 0.032 | 0.094 | 0.146 | 0.238 | 0.323 |
| 6.02 | 0.033 | 0.085 | 0.145 | 0.236 | 0.315 |
| 8.01 | 0.031 | 0.096 | 0.142 | 0.237 | 0.328 |
| 10.00 | 0.034 | 0.098 | 0.142 | 0.224 | 0.321 |
| 11.98 | 0.032 | 0.088 | 0.145 | 0.229 | 0.321 |
| 13.97 | 0.032 | 0.086 | 0.137 | 0.228 | 0.318 |
| 16.01 | 0.031 | 0.093 | 0.139 | 0.234 | 0.327 |

The mean squared displacement of Fe, in Å²:

| Time (ps) | 300 K | 675 K | 1050 K | 1425 K | 1800 K |
| --- | --- | --- | --- | --- | --- |
| 0.05 | 0.026 | 0.059 | 0.092 | 0.128 | 0.165 |
| 0.10 | 0.046 | 0.111 | 0.180 | 0.261 | 0.351 |
| 0.15 | 0.034 | 0.092 | 0.159 | 0.250 | 0.361 |
| 0.26 | 0.038 | 0.095 | 0.150 | 0.233 | 0.346 |
| 0.46 | 0.033 | 0.098 | 0.154 | 0.257 | 0.377 |
| 0.77 | 0.034 | 0.098 | 0.145 | 0.245 | 0.355 |
| 1.33 | 0.032 | 0.090 | 0.149 | 0.231 | 0.339 |
| 2.29 | 0.035 | 0.103 | 0.152 | 0.239 | 0.341 |
| 3.98 | 0.034 | 0.099 | 0.154 | 0.246 | 0.348 |
| 6.02 | 0.035 | 0.084 | 0.148 | 0.248 | 0.351 |
| 8.01 | 0.034 | 0.096 | 0.146 | 0.238 | 0.345 |
| 10.00 | 0.036 | 0.101 | 0.150 | 0.234 | 0.346 |
| 11.98 | 0.034 | 0.093 | 0.150 | 0.227 | 0.361 |
| 13.97 | 0.033 | 0.087 | 0.151 | 0.243 | 0.332 |
| 16.01 | 0.034 | 0.099 | 0.148 | 0.243 | 0.354 |

The mean squared displacement of Lu, in Å²:

| Time (ps) | 300 K | 675 K | 1050 K | 1425 K | 1800 K |
| --- | --- | --- | --- | --- | --- |
| 0.05 | 0.010 | 0.023 | 0.035 | 0.048 | 0.061 |
| 0.10 | 0.028 | 0.067 | 0.104 | 0.142 | 0.182 |
| 0.15 | 0.037 | 0.091 | 0.146 | 0.204 | 0.268 |
| 0.26 | 0.035 | 0.087 | 0.144 | 0.212 | 0.291 |
| 0.46 | 0.029 | 0.076 | 0.132 | 0.205 | 0.288 |
| 0.77 | 0.028 | 0.077 | 0.122 | 0.189 | 0.262 |
| 1.33 | 0.027 | 0.072 | 0.118 | 0.179 | 0.248 |
| 2.29 | 0.029 | 0.074 | 0.122 | 0.194 | 0.251 |
| 3.98 | 0.029 | 0.075 | 0.121 | 0.194 | 0.265 |
| 6.02 | 0.027 | 0.070 | 0.126 | 0.180 | 0.252 |
| 8.01 | 0.027 | 0.076 | 0.119 | 0.192 | 0.263 |
| 10.00 | 0.029 | 0.074 | 0.124 | 0.174 | 0.254 |
| 11.98 | 0.029 | 0.074 | 0.115 | 0.187 | 0.256 |
| 13.97 | 0.028 | 0.070 | 0.117 | 0.180 | 0.247 |
| 16.01 | 0.028 | 0.077 | 0.123 | 0.186 | 0.255 |

The mean squared displacement of Ir, in Å²:

| Time (ps) | 300 K | 675 K | 1050 K | 1425 K | 1800 K |
| --- | --- | --- | --- | --- | --- |
| 0.05 | 0.009 | 0.021 | 0.032 | 0.044 | 0.056 |
| 0.10 | 0.028 | 0.066 | 0.102 | 0.141 | 0.181 |
| 0.15 | 0.043 | 0.104 | 0.164 | 0.230 | 0.303 |
| 0.26 | 0.042 | 0.113 | 0.184 | 0.280 | 0.395 |
| 0.46 | 0.034 | 0.100 | 0.150 | 0.240 | 0.329 |
| 0.77 | 0.031 | 0.098 | 0.139 | 0.228 | 0.313 |
| 1.33 | 0.029 | 0.082 | 0.135 | 0.211 | 0.304 |
| 2.29 | 0.034 | 0.102 | 0.143 | 0.225 | 0.304 |
| 3.98 | 0.032 | 0.097 | 0.145 | 0.228 | 0.311 |
| 6.02 | 0.032 | 0.083 | 0.142 | 0.231 | 0.312 |
| 8.01 | 0.032 | 0.094 | 0.137 | 0.220 | 0.313 |
| 10.00 | 0.034 | 0.099 | 0.149 | 0.209 | 0.312 |
| 11.98 | 0.031 | 0.086 | 0.140 | 0.220 | 0.329 |
| 13.97 | 0.030 | 0.084 | 0.137 | 0.219 | 0.302 |
| 16.01 | 0.030 | 0.095 | 0.142 | 0.226 | 0.319 |

The mean squared displacement of Pt, in Å²:

| Time (ps) | 300 K | 675 K | 1050 K | 1425 K | 1800 K |
| --- | --- | --- | --- | --- | --- |
| 0.05 | 0.009 | 0.021 | 0.032 | 0.044 | 0.055 |
| 0.10 | 0.026 | 0.062 | 0.097 | 0.135 | 0.172 |
| 0.15 | 0.039 | 0.093 | 0.147 | 0.210 | 0.276 |
| 0.26 | 0.039 | 0.098 | 0.162 | 0.248 | 0.346 |
| 0.46 | 0.029 | 0.077 | 0.132 | 0.211 | 0.305 |
| 0.77 | 0.029 | 0.079 | 0.127 | 0.205 | 0.294 |
| 1.33 | 0.028 | 0.076 | 0.124 | 0.194 | 0.274 |
| 2.29 | 0.030 | 0.080 | 0.125 | 0.205 | 0.277 |
| 3.98 | 0.029 | 0.078 | 0.123 | 0.203 | 0.288 |
| 6.02 | 0.028 | 0.073 | 0.127 | 0.198 | 0.275 |
| 8.01 | 0.028 | 0.078 | 0.124 | 0.202 | 0.287 |
| 10.00 | 0.030 | 0.077 | 0.127 | 0.190 | 0.279 |
| 11.98 | 0.031 | 0.076 | 0.122 | 0.199 | 0.285 |
| 13.97 | 0.030 | 0.073 | 0.123 | 0.194 | 0.283 |
| 16.01 | 0.027 | 0.074 | 0.124 | 0.210 | 0.282 |

U is the variance of an atom's position along one direction, for the atoms that kept to one site, with their mean position over each picosecond within 1 Å of it, and B = 8π²U is the thermal factor that diffraction would measure. Their errors are from the scatter among copies of one site, and from how far the run was off its temperature, and are doubled, since the copies don't move independently. The counts and the furthest move compare an atom's mean position in the last picosecond with that in the first, so they leave out vibration and fast turning. D is a sixth of the slope of the mean squared displacement, between a tenth and four tenths of the run. It is resolved if it's over three times its error, from resampling the atoms, and ten atoms went beyond 2 Å, or if it's over twice its error and five went beyond 6 Å. The element then diffuses if two went beyond 6 Å, and otherwise D is an upper limit. Short of that, it changes place if any atom went beyond 2 Å, and strays if over a quarter of its atoms didn't keep to one site. Otherwise it vibrates, off its site if half its atoms ended over 0.5 Å from any.

| T (K) | Element | Atoms | Kept one site | Median from a site (Å) | U (Å²) | B (Å²) | Over 2 Å | Over 6 Å | Furthest (Å) | D (cm²/s) | Verdict |
| --- | --- | --- | --- | --- | --- | --- | --- | --- | --- | --- | --- |
| 300 | Ti | 64 | 64 | 0.02 | 0.0054 ± 0.0002 | 0.42 ± 0.02 | 0 | 0 | 0.1 | not resolved | vibrates |
| 300 | Fe | 64 | 64 | 0.01 | 0.0057 ± 0.0002 | 0.45 ± 0.02 | 0 | 0 | 0.1 | not resolved | vibrates |
| 300 | Lu | 64 | 64 | 0.01 | 0.0047 ± 0.0002 | 0.37 ± 0.02 | 0 | 0 | 0.0 | not resolved | vibrates |
| 300 | Ir | 64 | 64 | 0.02 | 0.0053 ± 0.0002 | 0.42 ± 0.02 | 0 | 0 | 0.0 | not resolved | vibrates |
| 300 | Pt | 64 | 64 | 0.02 | 0.0049 ± 0.0002 | 0.38 ± 0.02 | 0 | 0 | 0.0 | not resolved | vibrates |
| 675 | Ti | 64 | 64 | 0.04 | 0.0153 ± 0.0002 | 1.21 ± 0.02 | 0 | 0 | 0.1 | not resolved | vibrates |
| 675 | Fe | 64 | 64 | 0.03 | 0.0158 ± 0.0002 | 1.25 ± 0.02 | 0 | 0 | 0.1 | not resolved | vibrates |
| 675 | Lu | 64 | 64 | 0.03 | 0.0123 ± 0.0002 | 0.97 ± 0.01 | 0 | 0 | 0.1 | not resolved | vibrates |
| 675 | Ir | 64 | 64 | 0.05 | 0.0152 ± 0.0002 | 1.20 ± 0.02 | 0 | 0 | 0.2 | not resolved | vibrates |
| 675 | Pt | 64 | 64 | 0.03 | 0.0127 ± 0.0002 | 1.00 ± 0.02 | 0 | 0 | 0.1 | not resolved | vibrates |
| 1050 | Ti | 64 | 64 | 0.04 | 0.0241 ± 0.0004 | 1.90 ± 0.03 | 0 | 0 | 0.1 | not resolved | vibrates |
| 1050 | Fe | 64 | 64 | 0.04 | 0.0248 ± 0.0004 | 1.96 ± 0.04 | 0 | 0 | 0.2 | not resolved | vibrates |
| 1050 | Lu | 64 | 64 | 0.04 | 0.0203 ± 0.0003 | 1.60 ± 0.03 | 0 | 0 | 0.1 | not resolved | vibrates |
| 1050 | Ir | 64 | 64 | 0.06 | 0.0234 ± 0.0004 | 1.85 ± 0.03 | 0 | 0 | 0.2 | not resolved | vibrates |
| 1050 | Pt | 64 | 64 | 0.04 | 0.0209 ± 0.0003 | 1.65 ± 0.03 | 0 | 0 | 0.1 | not resolved | vibrates |
| 1425 | Ti | 64 | 64 | 0.08 | 0.0382 ± 0.0005 | 3.02 ± 0.04 | 0 | 0 | 0.2 | not resolved | vibrates |
| 1425 | Fe | 64 | 64 | 0.05 | 0.0398 ± 0.0005 | 3.14 ± 0.04 | 0 | 0 | 0.2 | not resolved | vibrates |
| 1425 | Lu | 64 | 64 | 0.06 | 0.0308 ± 0.0004 | 2.43 ± 0.03 | 0 | 0 | 0.2 | not resolved | vibrates |
| 1425 | Ir | 64 | 64 | 0.08 | 0.0368 ± 0.0006 | 2.91 ± 0.05 | 0 | 0 | 0.2 | not resolved | vibrates |
| 1425 | Pt | 64 | 64 | 0.07 | 0.0327 ± 0.0005 | 2.59 ± 0.04 | 0 | 0 | 0.2 | not resolved | vibrates |
| 1800 | Ti | 64 | 64 | 0.09 | 0.0531 ± 0.0010 | 4.19 ± 0.08 | 0 | 0 | 0.4 | not resolved | vibrates |
| 1800 | Fe | 64 | 64 | 0.09 | 0.0579 ± 0.0012 | 4.57 ± 0.09 | 0 | 0 | 0.3 | not resolved | vibrates |
| 1800 | Lu | 64 | 64 | 0.10 | 0.0426 ± 0.0009 | 3.36 ± 0.07 | 0 | 0 | 0.2 | not resolved | vibrates |
| 1800 | Ir | 64 | 64 | 0.11 | 0.0517 ± 0.0011 | 4.08 ± 0.09 | 0 | 0 | 0.4 | not resolved | vibrates |
| 1800 | Pt | 64 | 64 | 0.09 | 0.0469 ± 0.0012 | 3.70 ± 0.10 | 0 | 0 | 0.7 | not resolved | vibrates |

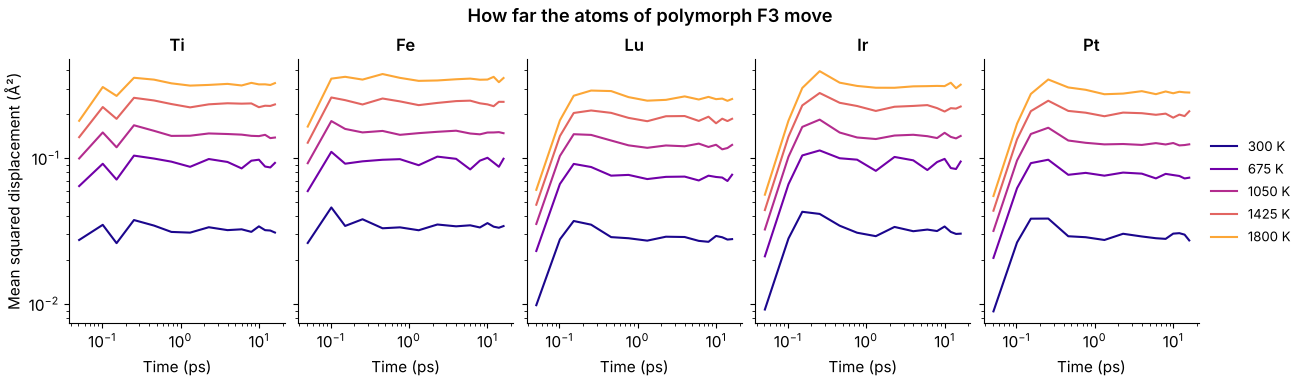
Each element's mean squared displacement against time in polymorph F3, with no defects put in. A level line is bounded motion, such as vibration or a group's turning, and one that keeps rising is hopping, diffusion or the sliding of layers or chains.

## Radial distributions

g(r) is the density of one element's atoms at a distance r from another's, over their mean density. It was gathered in the mean cell in steps of 0.05 Å, and is printed in steps of 0.1 Å from the first that isn't empty.

At 300 K:

| r (Å) | Ti–Ti | Ti–Fe | Ti–Lu | Ti–Ir | Ti–Pt | Fe–Fe | Fe–Lu | Fe–Ir | Fe–Pt | Lu–Lu | Lu–Ir | Lu–Pt | Ir–Ir | Ir–Pt | Pt–Pt |
| --- | --- | --- | --- | --- | --- | --- | --- | --- | --- | --- | --- | --- | --- | --- | --- |
| 2.35 | 0 | 0.40 | 0 | 0.01 | 0 | 0.07 | 0 | 0.04 | 0 | 0 | 0 | 0 | 0 | 0 | 0 |
| 2.45 | 0 | 3.28 | 0 | 0.56 | 0.23 | 1.51 | 0 | 2.03 | 0 | 0 | 0 | 0 | 0 | 0 | 0 |
| 2.55 | 0 | 7.24 | 0 | 5.34 | 4.33 | 6.97 | 0.04 | 7.94 | 0 | 0 | 0 | 0.08 | 0 | 0 | 0 |
| 2.65 | 0 | 5.51 | 0 | 12.48 | 10.57 | 11.41 | 0.56 | 7.55 | 0 | 0 | 0.22 | 3.95 | 0 | 0.01 | 0 |
| 2.75 | 0 | 3.12 | 0 | 10.26 | 5.30 | 9.33 | 1.12 | 3.53 | 0 | 0 | 1.79 | 15.62 | 0 | 0.59 | 0 |
| 2.85 | 0 | 4.60 | 0 | 3.24 | 0.93 | 4.75 | 0.99 | 5.56 | 0 | 0 | 1.81 | 12.82 | 0.04 | 3.45 | 0.04 |
| 2.95 | 0 | 4.70 | 0 | 0.78 | 0.27 | 2.19 | 0.91 | 5.52 | 0 | 0 | 0.85 | 4.84 | 0.33 | 5.35 | 0.38 |
| 3.05 | 0.04 | 1.90 | 0.01 | 0.55 | 0.18 | 1.27 | 0.39 | 2.24 | 0 | 0 | 2.28 | 1.13 | 1.32 | 3.76 | 1.45 |
| 3.15 | 0.60 | 0.31 | 0.26 | 0.36 | 0.07 | 1.63 | 0.06 | 0.49 | 0 | 0.30 | 3.70 | 0.13 | 2.25 | 1.49 | 2.08 |
| 3.25 | 2.80 | 0.02 | 1.84 | 0.13 | 0.02 | 2.49 | 0 | 0.07 | 0 | 2.96 | 3.09 | 0.01 | 2.07 | 0.24 | 2.16 |
| 3.35 | 4.34 | 0 | 3.81 | 0.03 | 0.01 | 2.90 | 0 | 0 | 0 | 5.65 | 1.36 | 0 | 1.88 | 0.02 | 1.55 |
| 3.45 | 2.67 | 0 | 4.05 | 0 | 0 | 1.95 | 0 | 0 | 0 | 6.79 | 0.38 | 0 | 1.72 | 0 | 1.79 |
| 3.55 | 0.90 | 0 | 2.65 | 0 | 0 | 0.96 | 0 | 0 | 0 | 7.06 | 0.05 | 0 | 1.34 | 0 | 1.50 |
| 3.65 | 0.27 | 0 | 1.09 | 0 | 0 | 0.41 | 0 | 0 | 0 | 3.73 | 0 | 0 | 0.74 | 0 | 0.80 |
| 3.75 | 0.11 | 0 | 0.33 | 0 | 0 | 0.25 | 0 | 0 | 0.03 | 0.80 | 0 | 0 | 0.35 | 0 | 0.18 |
| 3.85 | 0.48 | 0 | 0.20 | 0 | 0 | 0.06 | 0 | 0 | 0.27 | 0.08 | 0 | 0 | 0.65 | 0 | 0.06 |
| 3.95 | 1.14 | 0 | 0.22 | 0 | 0 | 0.13 | 0 | 0 | 0.93 | 0.16 | 0 | 0 | 1.68 | 0 | 0.18 |
| 4.05 | 1.57 | 0.01 | 0.18 | 0 | 0 | 0.64 | 0 | 0.08 | 1.18 | 0.58 | 0 | 0.02 | 2.18 | 0.09 | 0.79 |
| 4.15 | 1.64 | 0.20 | 0.44 | 0 | 0.01 | 1.79 | 0.01 | 0.62 | 0.90 | 1.28 | 0 | 0.20 | 2.13 | 0.42 | 1.79 |
| 4.25 | 1.83 | 1.38 | 0.67 | 0 | 0.04 | 2.40 | 0.08 | 2.10 | 0.49 | 1.57 | 0 | 0.81 | 2.22 | 1.33 | 3.17 |
| 4.35 | 1.21 | 3.60 | 0.44 | 0 | 0.12 | 1.65 | 0.38 | 3.62 | 0.15 | 1.24 | 0 | 1.61 | 1.63 | 2.68 | 4.72 |
| 4.45 | 0.52 | 4.09 | 0.11 | 0.01 | 0.27 | 0.58 | 0.82 | 3.23 | 0.01 | 0.49 | 0 | 1.70 | 0.72 | 3.56 | 5.37 |
| 4.55 | 0.52 | 2.13 | 0.17 | 0.23 | 0.23 | 0.10 | 0.92 | 2.13 | 0.04 | 0.12 | 0.01 | 1.13 | 0.14 | 2.83 | 3.55 |
| 4.65 | 1.07 | 0.67 | 1.18 | 1.24 | 0.14 | 0.01 | 0.81 | 1.18 | 0.49 | 0.18 | 0.11 | 0.38 | 0 | 1.57 | 0.90 |
| 4.75 | 1.01 | 0.67 | 3.19 | 3.21 | 0.27 | 0 | 0.73 | 1.04 | 2.04 | 0.86 | 0.40 | 0.07 | 0 | 0.59 | 0.08 |
| 4.85 | 0.40 | 1.89 | 2.93 | 3.41 | 1.18 | 0 | 0.59 | 2.12 | 3.57 | 1.16 | 0.55 | 0.23 | 0.01 | 0.12 | 0.01 |
| 4.95 | 0.24 | 3.11 | 1.04 | 1.54 | 2.60 | 0.01 | 0.56 | 3.43 | 3.21 | 0.55 | 0.32 | 0.84 | 0.10 | 0.02 | 0.02 |
| 5.05 | 0.81 | 2.60 | 0.37 | 0.41 | 3.05 | 0.15 | 0.56 | 3.05 | 1.80 | 0.09 | 0.30 | 1.47 | 0.93 | 0 | 0.23 |
| 5.15 | 1.62 | 1.47 | 0.99 | 0.56 | 2.09 | 0.88 | 0.63 | 1.66 | 1.57 | 0.20 | 1.37 | 1.72 | 2.34 | 0 | 0.55 |
| 5.25 | 2.27 | 1.27 | 1.75 | 1.47 | 1.25 | 2.71 | 1.30 | 1.17 | 1.56 | 1.17 | 3.26 | 1.97 | 2.96 | 0 | 1.16 |
| 5.35 | 3.08 | 1.31 | 1.92 | 2.26 | 1.16 | 4.73 | 2.13 | 1.22 | 0.81 | 3.03 | 4.05 | 2.46 | 2.98 | 0 | 2.61 |
| 5.45 | 2.53 | 1.26 | 1.15 | 2.37 | 1.38 | 4.76 | 2.26 | 1.04 | 0.44 | 2.66 | 3.08 | 2.37 | 2.56 | 0.01 | 2.62 |
| 5.55 | 1.11 | 0.87 | 0.32 | 1.86 | 1.14 | 3.17 | 1.74 | 0.62 | 0.23 | 0.79 | 1.87 | 1.74 | 1.35 | 0.07 | 1.18 |
| 5.65 | 0.50 | 0.42 | 0.10 | 0.95 | 0.53 | 1.22 | 1.33 | 0.24 | 0.27 | 0.20 | 1.43 | 0.90 | 1.01 | 0.32 | 0.47 |
| 5.75 | 0.75 | 0.14 | 0.26 | 0.36 | 0.18 | 0.31 | 1.26 | 0.05 | 0.69 | 0.81 | 0.92 | 0.24 | 1.23 | 0.85 | 0.18 |
| 5.85 | 0.92 | 0.04 | 0.48 | 0.12 | 0.49 | 0.04 | 0.93 | 0.01 | 1.15 | 1.97 | 0.42 | 0.17 | 1.34 | 1.19 | 0.02 |
| 5.95 | 0.59 | 0.01 | 0.42 | 0.02 | 1.05 | 0 | 0.36 | 0 | 1.09 | 1.97 | 0.13 | 0.69 | 0.80 | 0.94 | 0 |
